# The statistical mechanics of BaCaPb4Br2O5

The nominal charges in BaCaPb4Br2O5 are Ba +2, Ca +2, Pb +2, Br -1 and O -2. This works out the orderings within each of its polymorphs, which polymorph is lowest at each temperature, and whether it would split into other compounds. These energies come from a learned interatomic potential, not from DFT, and are for static structures at zero pressure. Heights are in meV per atom above the lowest state that the search found. A structure is given by its space group, its conventional cell in Å and degrees, and one atom of each site, with its Wyckoff position and fractional coordinates. Wave vectors and meshes refer to the primitive cell that was calculated, which isn't always the one printed. An atom's neighbours are those within 1.2 times the distance of its nearest, with each distance scaled by the two atoms' covalent radii, and any within the sum of those radii.

## Exchanges

The energy in eV to exchange two atoms and relax, from the cheapest to the dearest exchange tried:
In S1, in a cell of 52 atoms: O with Br, 1.43 to 2.79; Ca with Ba, 1.22 to 1.33; Ca with Pb, 1.34 to 1.69; Ba with Pb, 1.39 to 1.74.
In S5, in a cell of 52 atoms: O with Br, 1.14 to 2.64; Ca with Ba, 0.94 to 1.08; Ca with Pb, 0.70 to 1.73; Ba with Pb, 1.09 to 1.81.
In S7, in a cell of 52 atoms: O with Br, 1.81 to 3.16; Ca with Ba, 0.20 to 0.46; Ca with Pb, 1.12 to 1.50; Ba with Pb, 0.95 to 1.31.
In S1477, in a cell of 39 atoms: O with Br, 1.25 to 2.59; Ca with Ba, 0.04 to 0.40; Ca with Pb, -0.02 to 1.30; Ba with Pb, 0.32 to 1.29.

## Framework F1

Framework F1 was taken from state S1. In its cell of 52 atoms, Ba and Pb share sites, which gives 4845 arrangements. With the shared sites taken as alike it has space group Pnma, and 8 symmetry operations map the cell on itself. Symmetry leaves 649 distinct ones, and all were relaxed. In 206 the atoms left the framework as they relaxed.

At 300 K, kT = 0.02585 eV. For F1, the 10 largest terms g exp(−ΔE/kT), with ΔE in eV for the cell of 52 atoms above its lowest ordering, and g the number of arrangements that an ordering stands for:
1 × exp(−0.0000/0.02585) = 1
8 × exp(−1.3938/0.02585) = 3.077e-23
8 × exp(−1.5362/0.02585) = 1.246e-25
8 × exp(−1.6738/0.02585) = 6.082e-28
8 × exp(−1.7102/0.02585) = 1.488e-28
8 × exp(−1.7239/0.02585) = 8.765e-29
8 × exp(−1.7335/0.02585) = 6.042e-29
8 × exp(−1.7438/0.02585) = 4.065e-29
8 × exp(−1.7884/0.02585) = 7.222e-30
4 × exp(−2.4034/0.02585) = 1.686e-40
The other 639 orderings add 0.
Z = 1, so F = −kT ln Z = 0.0000 eV for the cell, or 0.00 meV/atom. The mean ΔE is 0.0000 eV, so S = ln Z + ⟨ΔE⟩/kT = 0.000 + 0.000 = 0.000 k for the cell, against ln 4845 = 8.486 k for a random arrangement.

At 900 K, kT = 0.07756 eV. For F1, the 10 largest terms g exp(−ΔE/kT), with ΔE in eV for the cell of 52 atoms above its lowest ordering, and g the number of arrangements that an ordering stands for:
1 × exp(−0.0000/0.07756) = 1
8 × exp(−1.3938/0.07756) = 1.253e-07
8 × exp(−1.5362/0.07756) = 1.998e-08
8 × exp(−1.6738/0.07756) = 3.389e-09
8 × exp(−1.7102/0.07756) = 2.12e-09
8 × exp(−1.7239/0.07756) = 1.777e-09
8 × exp(−1.7335/0.07756) = 1.57e-09
8 × exp(−1.7438/0.07756) = 1.375e-09
8 × exp(−1.7884/0.07756) = 7.732e-10
4 × exp(−2.4034/0.07756) = 1.392e-13
The other 639 orderings add 8.438e-14.
Z = 1, so F = −kT ln Z = 0.0000 eV for the cell, or 0.00 meV/atom. The mean ΔE is 0.0000 eV, so S = ln Z + ⟨ΔE⟩/kT = 0.000 + 0.000 = 0.000 k for the cell, against ln 4845 = 8.486 k for a random arrangement.

For F1 against temperature: the mean energy and the free energy of the arrangements (meV/atom above the lowest state, without vibrations), their entropy and heat capacity (k per atom), the lowest ordering's share, and the Warren–Cowley parameters of nearest shared sites (Ba-Pb), which are negative where unlike neighbours are commoner than by chance. Where the atoms' sizes differ much, that shell can miss the longer bonds, and since the parameters are normalised by the overall composition they can then pass their usual bounds. An ordering's symmetry copies count as arrangements here. A random arrangement's entropy is 0.163 k per atom.
100 K: E 0.0, F 0.0, S 0.000, C 0.000, lowest 100%, α 0.39
200 K: E 0.0, F 0.0, S 0.000, C 0.000, lowest 100%, α 0.39
300 K: E 0.0, F 0.0, S 0.000, C 0.000, lowest 100%, α 0.39
450 K: E 0.0, F 0.0, S 0.000, C 0.000, lowest 100%, α 0.39
600 K: E 0.0, F 0.0, S 0.000, C 0.000, lowest 100%, α 0.39
750 K: E 0.0, F 0.0, S 0.000, C 0.000, lowest 100%, α 0.39
900 K: E 0.0, F 0.0, S 0.000, C 0.000, lowest 100%, α 0.39
1050 K: E 0.0, F 0.0, S 0.000, C 0.000, lowest 100%, α 0.39
1200 K: E 0.0, F 0.0, S 0.000, C 0.000, lowest 100%, α 0.39
1500 K: E 0.0, F 0.0, S 0.000, C 0.001, lowest 100%, α 0.39
1800 K: E +0.1, F 0.0, S 0.000, C 0.004, lowest 100%, α 0.39

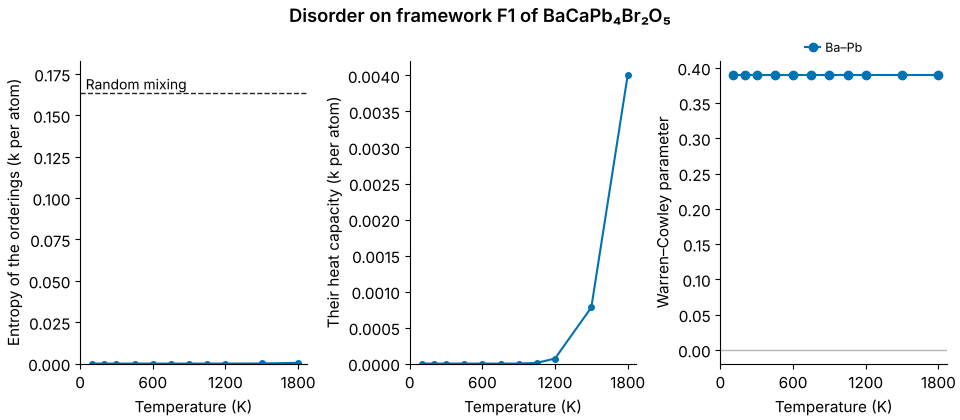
The orderings of framework F1 in equilibrium, without vibrations. Their entropy is 0.000 k per atom at 300 K and 0.000 at 900 K, against 0.163 for random mixing. A negative Warren–Cowley parameter means that unlike neighbours are commoner than by chance.

The lowest ordering of F1:
Pnma; a 13.226, b 14.972, c 5.931, α 90.0, β 90.0, γ 90.0
Ba 4c 0.737 0.250 0.813
Ca 4c 0.936 0.250 0.330
Pb 8d 0.976 0.114 0.788
Pb 8d 0.818 0.048 0.285
Br 8d 0.615 0.122 0.232
O 8d 0.851 0.143 0.545
O 4c 0.527 0.250 0.790
O 8d 0.631 0.849 0.558
Ba has 7 Br/O at 2.71–3.53 Å; Ca has 7 Br/O at 2.34–3.07 Å; Pb has 3 Br/O at 2.14–2.92 Å.
Volume 22.59 Å³/atom. Energy 0.0 meV/atom.

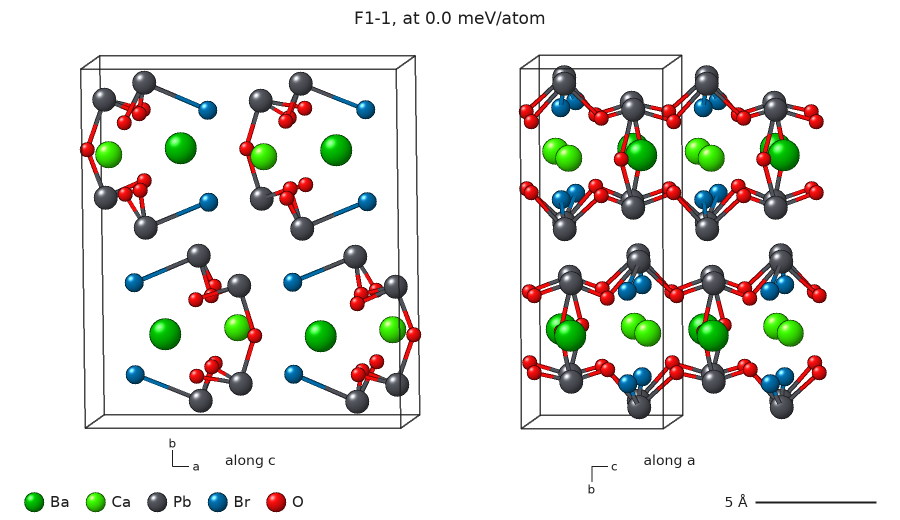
F1-1, at 0.0 meV/atom, seen along c (left) and along a (right), with its conventional cell outlined. The bonds of Ba and Ca are left out.

The special quasirandom structure of F1, relaxed:
P1; a 6.020, b 13.092, c 15.853, α 86.7, β 89.1, γ 87.3
Ba 0.845 0.716 0.533
Ba 0.361 0.499 0.609
Ba 0.820 0.004 0.351
Ba 0.655 0.515 0.118
Ca 0.324 0.894 0.197
Ca 0.877 0.570 0.734
Ca 0.117 0.430 0.253
Ca 0.649 0.100 0.785
Pb 0.759 0.949 0.084
Pb 0.307 0.518 0.877
Pb 0.265 0.798 0.006
Pb 0.775 0.676 0.917
Pb 0.837 0.768 0.261
Pb 0.361 0.731 0.715
Pb 0.322 0.822 0.428
Pb 0.200 0.050 0.913
Pb 0.161 0.296 0.077
Pb 0.677 0.204 0.976
Pb 0.637 0.268 0.237
Pb 0.701 0.190 0.581
Pb 0.174 0.271 0.775
Pb 0.214 0.302 0.439
Pb 0.212 0.046 0.658
Pb 0.687 0.463 0.386
Br 0.153 0.602 0.109
Br 0.781 0.890 0.864
Br 0.746 0.951 0.562
Br 0.188 0.589 0.409
Br 0.156 0.105 0.186
Br 0.815 0.413 0.928
Br 0.866 0.400 0.612
Br 0.306 0.078 0.416
O 0.530 0.820 0.089
O 0.772 0.520 0.265
O 0.562 0.623 0.818
O 0.056 0.856 0.107
O 0.056 0.642 0.839
O 0.303 0.025 0.788
O 0.605 0.640 0.640
O 0.652 0.812 0.382
O 0.115 0.651 0.644
O 0.127 0.854 0.315
O 0.396 0.363 0.157
O 0.689 0.928 0.221
O 0.422 0.189 0.884
O 0.901 0.352 0.158
O 0.905 0.148 0.883
O 0.233 0.448 0.760
O 0.432 0.190 0.674
O 0.430 0.360 0.336
O 0.914 0.144 0.685
O 0.941 0.332 0.358
Ba has 5 to 7 Br/O at 2.41–3.52 Å; Ca has 5 to 7 Br/O at 2.26–3.38 Å; Pb has 2 to 6 Br/O at 2.09–3.51 Å (uncounted ones from 2.87).
Volume 23.96 Å³/atom. Energy +105.6 meV/atom.

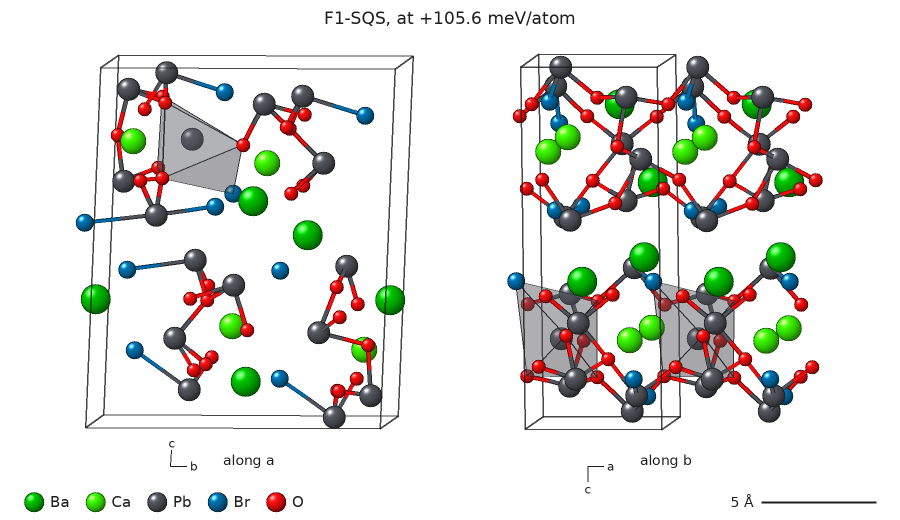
F1-SQS, at +105.6 meV/atom, seen along a (left) and along b (right), with its conventional cell outlined. Polyhedra are drawn round Pb where four to nine neighbours enclose it, and the bonds of Ba and Ca are left out.

## Framework F2

Framework F2 was taken from state S5. In its cell of 52 atoms, Ba and Pb share sites, which gives 4845 arrangements. With the shared sites taken as alike it has space group P-1, and 2 symmetry operations map the cell on itself. 467 distinct ones were relaxed. A lattice cluster expansion proposed most of them, by importance sampling, but every energy is the potential's own. In 375 the atoms left the framework as they relaxed.

At 300 K, kT = 0.02585 eV. For F2, the 10 largest terms g exp(−ΔE/kT), with ΔE in eV for the cell of 52 atoms above its lowest ordering, and g the number of arrangements that an ordering stands for:
1 × exp(−0.0000/0.02585) = 1
2 × exp(−0.7234/0.02585) = 1.406e-12
2 × exp(−0.7256/0.02585) = 1.292e-12
2 × exp(−1.0291/0.02585) = 1.029e-17
2 × exp(−1.0293/0.02585) = 1.021e-17
2 × exp(−1.0882/0.02585) = 1.049e-18
2 × exp(−1.0884/0.02585) = 1.039e-18
2 × exp(−1.1379/0.02585) = 1.534e-19
2 × exp(−1.1389/0.02585) = 1.476e-19
2 × exp(−1.4135/0.02585) = 3.596e-24
The other 457 orderings add 0.
Z = 1, so F = −kT ln Z = 0.0000 eV for the cell, or 0.00 meV/atom. The mean ΔE is 0.0000 eV, so S = ln Z + ⟨ΔE⟩/kT = 0.000 + 0.000 = 0.000 k for the cell, against ln 4845 = 8.486 k for a random arrangement.

At 900 K, kT = 0.07756 eV. For F2, the 10 largest terms g exp(−ΔE/kT), with ΔE in eV for the cell of 52 atoms above its lowest ordering, and g the number of arrangements that an ordering stands for:
1 × exp(−0.0000/0.07756) = 1
2 × exp(−0.7234/0.07756) = 0.0001778
2 × exp(−0.7256/0.07756) = 0.0001729
2 × exp(−1.0291/0.07756) = 3.453e-06
2 × exp(−1.0293/0.07756) = 3.443e-06
2 × exp(−1.0882/0.07756) = 1.613e-06
2 × exp(−1.0884/0.07756) = 1.608e-06
2 × exp(−1.1379/0.07756) = 8.497e-07
2 × exp(−1.1389/0.07756) = 8.39e-07
2 × exp(−1.4135/0.07756) = 2.432e-08
The other 457 orderings add 4.819e-08.
Z = 1, so F = −kT ln Z = 0.0000 eV for the cell, or 0.00 meV/atom. The mean ΔE is 0.0003 eV, so S = ln Z + ⟨ΔE⟩/kT = 0.000 + 0.003 = 0.004 k for the cell, against ln 4845 = 8.486 k for a random arrangement.

For F2 against temperature: the mean energy and the free energy of the arrangements (meV/atom above the lowest state, without vibrations), their entropy and heat capacity (k per atom), the lowest ordering's share, and the Warren–Cowley parameters of nearest shared sites (Ba-Pb), which are negative where unlike neighbours are commoner than by chance. Where the atoms' sizes differ much, that shell can miss the longer bonds, and since the parameters are normalised by the overall composition they can then pass their usual bounds. An ordering's symmetry copies count as arrangements here. A random arrangement's entropy is 0.163 k per atom.
100 K: E +13.8, F +13.8, S 0.000, C 0.000, lowest 100%, α 0.15
200 K: E +13.8, F +13.8, S 0.000, C 0.000, lowest 100%, α 0.15
300 K: E +13.8, F +13.8, S 0.000, C 0.000, lowest 100%, α 0.15
450 K: E +13.8, F +13.8, S 0.000, C 0.000, lowest 100%, α 0.15
600 K: E +13.8, F +13.8, S 0.000, C 0.000, lowest 100%, α 0.15
750 K: E +13.8, F +13.8, S 0.000, C 0.000, lowest 100%, α 0.15
900 K: E +13.8, F +13.8, S 0.000, C 0.001, lowest 100%, α 0.15
1050 K: E +13.9, F +13.8, S 0.000, C 0.002, lowest 100%, α 0.15
1200 K: E +13.9, F +13.8, S 0.001, C 0.004, lowest 100%, α 0.15
1500 K: E +14.1, F +13.8, S 0.002, C 0.013, lowest 98%, α 0.15; 1.7% has left the framework
1800 K: E +14.6, F +13.7, S 0.006, C 0.026, lowest 95%, α 0.15; 4.7% has left the framework

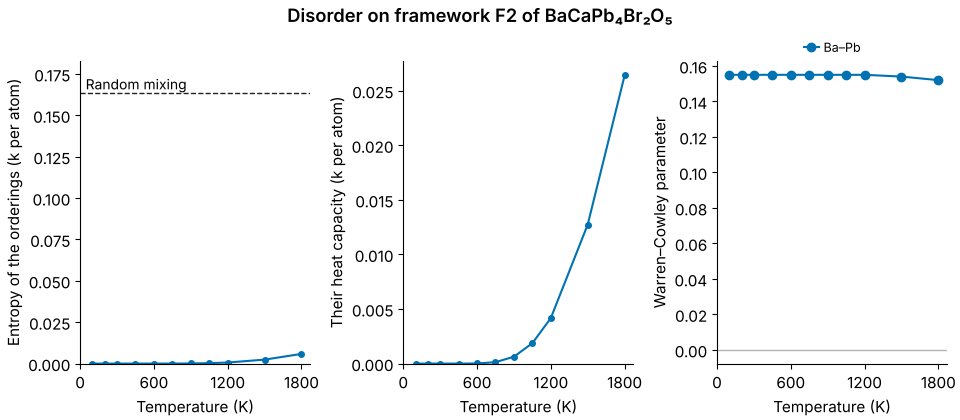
The orderings of framework F2 in equilibrium, without vibrations. Their entropy is 0.000 k per atom at 300 K and 0.000 at 900 K, against 0.163 for random mixing. A negative Warren–Cowley parameter means that unlike neighbours are commoner than by chance.

The lowest ordering of F2:
P-1; a 5.935, b 13.140, c 16.768, α 104.9, β 96.9, γ 90.1
Ba 2i 0.774 0.591 0.231
Ba 2i 0.115 0.909 0.769
Ca 2i 0.257 0.392 0.232
Ca 2i 0.599 0.107 0.767
Pb 2i 0.757 0.309 0.105
Pb 2i 0.186 0.191 0.893
Pb 2i 0.244 0.445 0.043
Pb 2i 0.714 0.055 0.957
Pb 2i 0.580 0.927 0.581
Pb 2i 0.364 0.571 0.418
Pb 2i 0.097 0.102 0.639
Pb 2i 0.841 0.396 0.359
Br 2i 0.303 0.672 0.115
Br 2i 0.724 0.828 0.885
Br 2i 0.654 0.741 0.639
Br 2i 0.387 0.755 0.356
O 2i 0.010 0.442 0.130
O 2i 0.785 0.803 0.235
O 2i 0.905 0.072 0.860
O 2i 0.501 0.427 0.139
O 2i 0.420 0.058 0.869
O 2i 0.127 0.698 0.767
O 2i 0.840 0.008 0.677
O 2i 0.073 0.512 0.329
O 2i 0.349 0.986 0.669
O 2i 0.559 0.491 0.322
Ba has 7 Br/O at 2.67–3.63 Å; Ca has 7 Br/O at 2.33–3.11 Å; Pb has 3 Br/O at 2.14–2.92 Å.
Volume 24.12 Å³/atom. Energy +13.8 meV/atom.

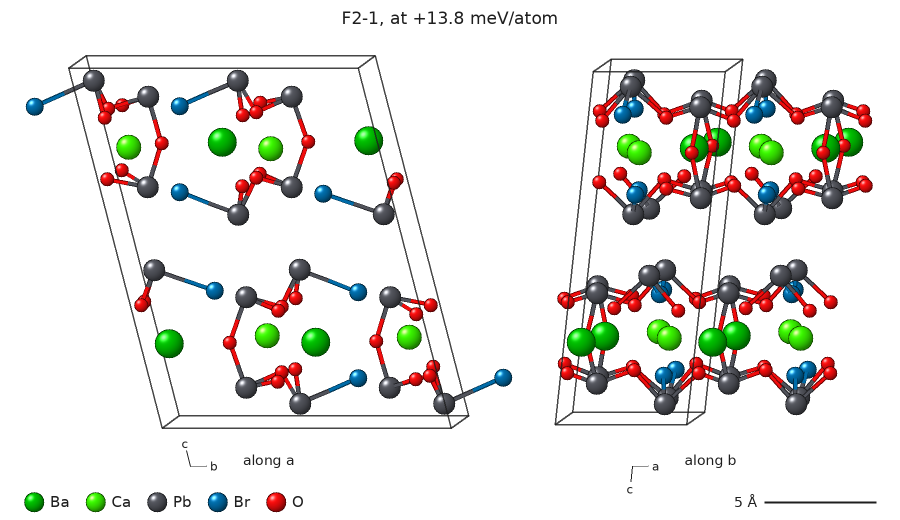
F2-1, at +13.8 meV/atom, seen along a (left) and along b (right), with its conventional cell outlined. The bonds of Ba and Ca are left out.

The special quasirandom structure of F2, relaxed:
P1; a 6.031, b 12.585, c 17.057, α 102.4, β 91.6, γ 90.5
Ba 0.719 0.701 0.888
Ba 0.675 0.405 0.762
Ba 0.211 0.420 0.562
Ba 0.207 0.852 0.370
Ca 0.166 0.590 0.757
Ca 0.671 0.902 0.250
Ca 0.346 0.083 0.775
Ca 0.812 0.421 0.221
Pb 0.252 0.810 0.121
Pb 0.220 0.536 0.941
Pb 0.771 0.957 0.073
Pb 0.695 0.090 0.422
Pb 0.168 0.080 0.261
Pb 0.726 0.606 0.632
Pb 0.803 0.174 0.895
Pb 0.246 0.306 0.108
Pb 0.288 0.045 0.963
Pb 0.732 0.441 0.026
Pb 0.833 0.900 0.769
Pb 0.766 0.594 0.403
Pb 0.303 0.580 0.201
Pb 0.284 0.925 0.590
Pb 0.267 0.440 0.349
Pb 0.793 0.086 0.650
Br 0.290 0.302 0.882
Br 0.746 0.183 0.134
Br 0.778 0.338 0.409
Br 0.301 0.197 0.623
Br 0.229 0.810 0.906
Br 0.739 0.684 0.082
Br 0.714 0.846 0.445
Br 0.233 0.678 0.517
O 0.956 0.538 0.856
O 0.713 0.176 0.768
O 0.990 0.933 0.174
O 0.437 0.556 0.850
O 0.492 0.947 0.145
O 0.170 0.346 0.235
O 0.938 0.009 0.340
O 0.941 0.479 0.662
O 0.439 0.014 0.336
O 0.447 0.522 0.672
O 0.067 0.054 0.863
O 0.863 0.712 0.745
O 0.001 0.438 0.109
O 0.550 0.042 0.881
O 0.522 0.433 0.127
O 0.370 0.780 0.239
O 0.022 0.560 0.313
O 0.061 0.974 0.688
O 0.532 0.531 0.299
O 0.548 0.960 0.678
Ba has 3 to 6 Br/O at 2.40–3.56 Å (uncounted ones from 3.50); Ca has 5 to 7 Br/O at 2.24–3.34 Å; Pb has 3 to 5 Br/O at 2.11–3.24 Å (uncounted ones from 2.91).
Volume 24.31 Å³/atom. Energy +102.3 meV/atom.

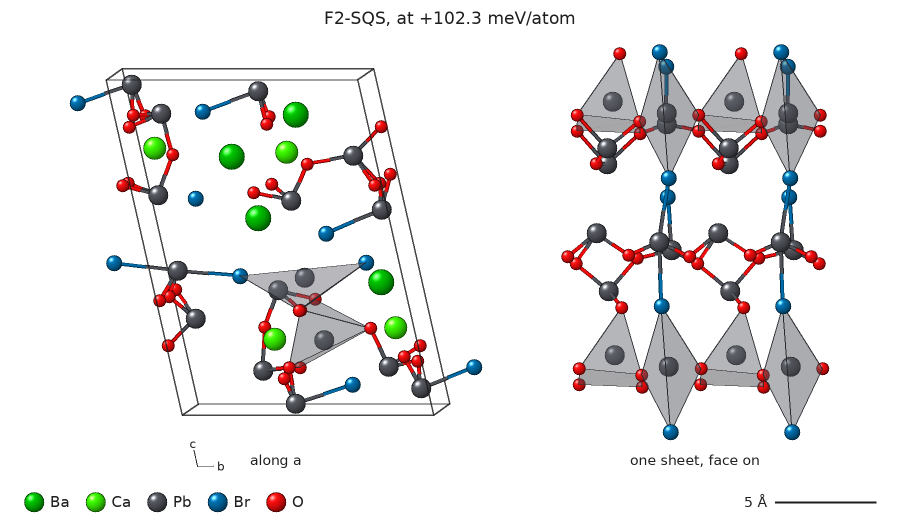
F2-SQS, at +102.3 meV/atom, seen along a (left) and as one sheet, face on (right), with its conventional cell outlined. Polyhedra are drawn round Pb where four to nine neighbours enclose it, and the bonds of Ba and Ca are left out.

## Framework F3

Framework F3 was taken from state S7. In its cell of 52 atoms, Ca, Ba and Pb share sites, which gives 51482970 arrangements. With the shared sites taken as alike it has space group Pc, and 2 symmetry operations map the cell on itself. 781 distinct ones were relaxed. A lattice cluster expansion proposed most of them, by importance sampling, but every energy is the potential's own. In 189 the atoms left the framework as they relaxed.

The lowest ordering of F3:
P-1; a 6.874, b 12.233, c 13.948, α 91.7, β 91.4, γ 90.4
Ba 2i 0.451 0.766 0.647
Ba 2i 0.305 0.264 0.614
Ca 2i 0.162 0.766 0.908
Ca 2i 0.069 0.263 0.876
Pb 2i 0.028 0.003 0.742
Pb 2i 0.470 0.044 0.779
Pb 2i 0.762 0.982 0.990
Pb 2i 0.017 0.546 0.740
Pb 2i 0.459 0.510 0.775
Pb 2i 0.766 0.519 0.995
Pb 2i 0.264 0.975 0.492
Pb 2i 0.262 0.520 0.489
Br 2i 0.488 0.754 0.049
Br 2i 0.768 0.772 0.820
Br 2i 0.790 0.274 0.705
Br 2i 0.989 0.745 0.571
O 2i 0.983 0.118 0.971
O 2i 0.219 0.152 0.767
O 2i 0.285 0.964 0.653
O 2i 0.247 0.943 0.856
O 2i 0.031 0.622 0.993
O 2i 0.267 0.655 0.784
O 2i 0.252 0.477 0.647
O 2i 0.205 0.437 0.846
O 2i 0.465 0.118 0.505
O 2i 0.522 0.617 0.520
Ba has 6 Br/O at 2.56–3.54 Å; Ca has 6 Br/O at 2.28–3.21 Å; Pb has 3 O at 2.18–2.38 Å.
Volume 22.54 Å³/atom. Energy +18.6 meV/atom.

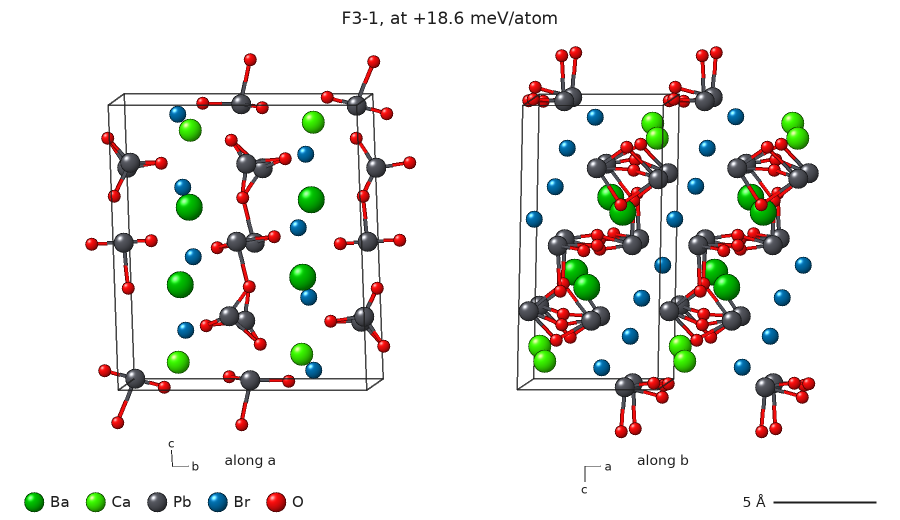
F3-1, at +18.6 meV/atom, seen along a (left) and along b (right), with its conventional cell outlined. The bonds of Ba and Ca are left out.

The special quasirandom structure of F3, relaxed:
P1; a 7.609, b 11.885, c 13.942, α 85.0, β 85.3, γ 83.4
Ba 0.560 0.295 0.559
Ba 0.267 0.713 0.820
Ba 0.564 0.746 0.555
Ba 0.782 0.498 0.717
Ca 0.275 0.164 0.319
Ca 0.125 0.995 0.175
Ca 0.268 0.740 0.313
Ca 0.022 0.483 0.483
Pb 0.766 0.217 0.852
Pb 0.367 0.312 0.848
Pb 0.037 0.219 0.584
Pb 0.710 0.016 0.667
Pb 0.310 0.014 0.923
Pb 0.686 0.764 0.841
Pb 0.037 0.763 0.570
Pb 0.590 0.481 0.008
Pb 0.896 0.276 0.338
Pb 0.538 0.203 0.091
Pb 0.102 0.294 0.086
Pb 0.840 0.990 0.415
Pb 0.869 0.722 0.326
Pb 0.539 0.766 0.079
Pb 0.102 0.751 0.078
Pb 0.266 0.487 0.237
Br 0.405 0.051 0.511
Br 0.048 0.962 0.758
Br 0.261 0.490 0.648
Br 0.004 0.524 0.900
Br 0.872 0.003 0.032
Br 0.471 0.928 0.281
Br 0.885 0.550 0.164
Br 0.521 0.547 0.407
O 0.843 0.372 0.577
O 0.606 0.398 0.871
O 0.526 0.166 0.939
O 0.580 0.245 0.737
O 0.829 0.120 0.538
O 0.792 0.877 0.577
O 0.453 0.885 0.843
O 0.504 0.661 0.950
O 0.567 0.684 0.729
O 0.869 0.632 0.553
O 0.356 0.365 0.050
O 0.116 0.288 0.433
O 0.018 0.098 0.314
O 0.113 0.322 0.239
O 0.286 0.144 0.143
O 0.300 0.891 0.055
O 0.045 0.823 0.417
O 0.100 0.591 0.346
O 0.038 0.817 0.219
O 0.337 0.668 0.161
Ba has 4 to 6 Br/O at 2.48–3.50 Å (uncounted ones from 3.52); Ca has 5 or 6 Br/O at 2.20–3.12 Å; Pb has 2 to 5 Br/O at 2.13–3.35 Å (uncounted ones from 2.61).
Volume 23.93 Å³/atom. Energy +116.3 meV/atom.

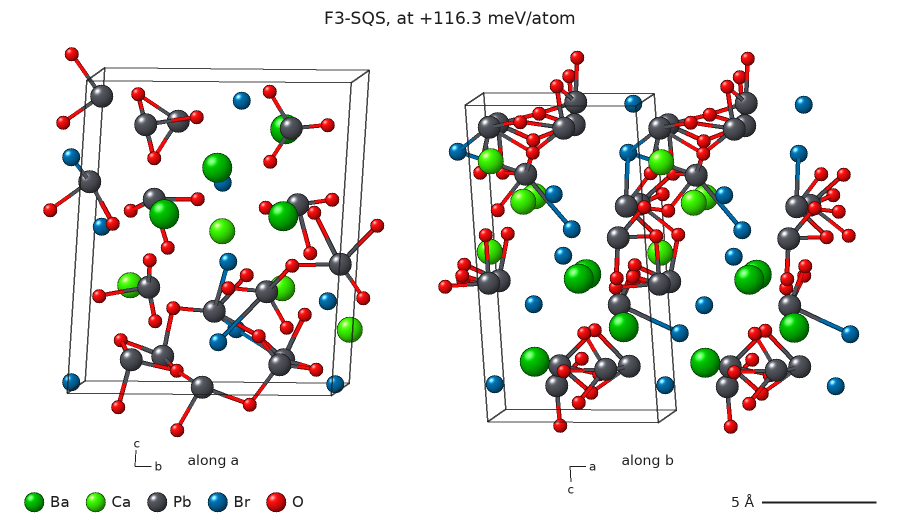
F3-SQS, at +116.3 meV/atom, seen along a (left) and along b (right), with its conventional cell outlined. The bonds of Ba and Ca are left out.

## Framework F4

Framework F4 was taken from state S1477. In its cell of 39 atoms, Ca, Ba and Pb share sites, which gives 371280 arrangements. With the shared sites taken as alike it has space group P1, and 1 symmetry operations map the cell on itself. 946 distinct ones were relaxed. A lattice cluster expansion proposed most of them, by importance sampling, but every energy is the potential's own. In 450 the atoms left the framework as they relaxed.

At 300 K, kT = 0.02585 eV. For F4, the 10 largest terms g exp(−ΔE/kT), with ΔE in eV for the cell of 39 atoms above its lowest ordering, and g the number of arrangements that an ordering stands for:
1 × exp(−0.0000/0.02585) = 1
1 × exp(−0.0225/0.02585) = 0.4181
1 × exp(−0.0565/0.02585) = 0.1125
1 × exp(−0.0609/0.02585) = 0.0949
1 × exp(−0.0860/0.02585) = 0.03598
1 × exp(−0.0980/0.02585) = 0.02261
1 × exp(−0.0984/0.02585) = 0.0222
1.626 × exp(−0.1833/0.02585) = 0.001352
1 × exp(−0.1733/0.02585) = 0.001226
1 × exp(−0.2014/0.02585) = 0.0004143
The other 936 orderings add 0.0004908.
Z = 1.71, so F = −kT ln Z = -0.0139 eV for the cell, or -0.36 meV/atom. The mean ΔE is 0.0174 eV, so S = ln Z + ⟨ΔE⟩/kT = 0.536 + 0.672 = 1.208 k for the cell, against ln 371280 = 12.825 k for a random arrangement.

At 900 K, kT = 0.07756 eV. For F4, the 10 largest terms g exp(−ΔE/kT), with ΔE in eV for the cell of 39 atoms above its lowest ordering, and g the number of arrangements that an ordering stands for:
1 × exp(−0.0000/0.07756) = 1
1 × exp(−0.0225/0.07756) = 0.7478
1 × exp(−0.0565/0.07756) = 0.4828
1 × exp(−0.0609/0.07756) = 0.4561
1 × exp(−0.0860/0.07756) = 0.3301
1 × exp(−0.0980/0.07756) = 0.2828
1 × exp(−0.0984/0.07756) = 0.281
1.626 × exp(−0.1833/0.07756) = 0.1529
1 × exp(−0.1733/0.07756) = 0.107
1 × exp(−0.2014/0.07756) = 0.07455
The other 936 orderings add 0.2808.
Z = 4.196, so F = −kT ln Z = -0.1112 eV for the cell, or -2.85 meV/atom. The mean ΔE is 0.0746 eV, so S = ln Z + ⟨ΔE⟩/kT = 1.434 + 0.962 = 2.396 k for the cell, against ln 371280 = 12.825 k for a random arrangement.

For F4 against temperature: the mean energy and the free energy of the arrangements (meV/atom above the lowest state, without vibrations), their entropy and heat capacity (k per atom), the lowest ordering's share, and the Warren–Cowley parameters of nearest shared sites (Ca-Ba, Ca-Pb, Ba-Pb), which are negative where unlike neighbours are commoner than by chance. Where the atoms' sizes differ much, that shell can miss the longer bonds, and since the parameters are normalised by the overall composition they can then pass their usual bounds. An ordering's symmetry copies count as arrangements here. A random arrangement's entropy is 0.329 k per atom.
100 K: E +55.8, F +55.8, S 0.007, C 0.014, lowest 93%, α 1.00 0.13 0.49; 93% has left the framework
200 K: E +56.0, F +55.7, S 0.020, C 0.025, lowest 74%, α 0.93 0.00 0.50; 78% has left the framework
300 K: E +56.2, F +55.4, S 0.031, C 0.028, lowest 58%, α 0.81 -0.06 0.48; 68% has left the framework
450 K: E +56.6, F +55.0, S 0.042, C 0.026, lowest 43%, α 0.66 -0.07 0.44; 62% has left the framework
600 K: E +56.9, F +54.4, S 0.049, C 0.026, lowest 34%, α 0.58 -0.07 0.41; 58% has left the framework; 1.6% rests on samples worth 1 independent ones
750 K: E +57.3, F +53.7, S 0.055, C 0.030, lowest 28%, α 0.54 -0.08 0.39; 56% has left the framework; 2.9% rests on samples worth 1 independent ones
900 K: E +57.7, F +52.9, S 0.061, C 0.039, lowest 24%, α 0.52 -0.09 0.37; 54% has left the framework; 4.2% rests on samples worth 1 independent ones
1050 K: E +58.3, F +52.1, S 0.068, C 0.052, lowest 20%, α 0.51 -0.10 0.35; 52% has left the framework; 5.9% rests on samples worth 2 independent ones
1200 K: E +59.1, F +51.2, S 0.076, C 0.069, lowest 17%, α 0.52 -0.10 0.34; 49% has left the framework; 8.2% rests on samples worth 3 independent ones
1500 K: E +61.4, F +49.0, S 0.096, C 0.109, lowest 13%, α 0.55 -0.12 0.31; 44% has left the framework; 15% rests on samples worth 8 independent ones
1800 K: E +64.7, F +46.2, S 0.119, C 0.147, lowest 8.9%, α 0.59 -0.14 0.28; 38% has left the framework; 25% rests on samples worth 21 independent ones

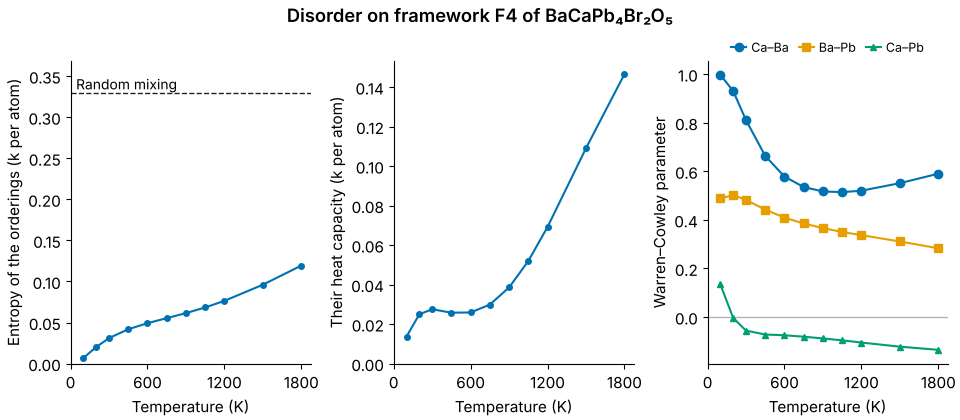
The orderings of framework F4 in equilibrium, without vibrations. Their entropy is 0.031 k per atom at 300 K and 0.061 at 900 K, against 0.329 for random mixing. A negative Warren–Cowley parameter means that unlike neighbours are commoner than by chance; up to 93% of the weight is on orderings that left the framework.

The lowest ordering of F4:
P1; a 6.692, b 7.176, c 18.988, α 94.5, β 90.9, γ 94.0
Ba 0.412 0.601 0.527
Ba 0.900 0.847 0.731
Ba 0.125 0.371 0.354
Ca 0.834 0.788 0.049
Ca 0.063 0.367 0.041
Ca 0.897 0.329 0.867
Pb 0.312 0.074 0.869
Pb 0.837 0.155 0.189
Pb 0.182 0.820 0.228
Pb 0.081 0.336 0.702
Pb 0.592 0.309 0.046
Pb 0.263 0.080 0.559
Pb 0.431 0.969 0.396
Pb 0.764 0.169 0.548
Pb 0.582 0.341 0.718
Pb 0.464 0.536 0.900
Pb 0.944 0.844 0.388
Pb 0.700 0.631 0.215
Br 0.406 0.790 0.705
Br 0.635 0.418 0.385
Br 0.255 0.293 0.181
Br 0.824 0.919 0.906
Br 0.296 0.742 0.049
Br 0.921 0.638 0.571
O 0.837 0.124 0.071
O 0.223 0.720 0.413
O 0.804 0.148 0.668
O 0.892 0.864 0.169
O 0.093 0.153 0.790
O 0.969 0.630 0.282
O 0.210 0.334 0.933
O 0.555 0.276 0.839
O 0.216 0.152 0.451
O 0.499 0.306 0.581
O 0.803 0.508 0.112
O 0.526 0.943 0.511
O 0.753 0.477 0.969
O 0.080 0.023 0.308
O 0.869 0.494 0.765
Ba has 7 Br/O at 2.52–3.53 Å (uncounted ones from 3.58); Ca has 6 Br/O at 2.30–3.14 Å; Pb has 3 or 4 Br/O at 2.15–3.34 Å (uncounted ones from 2.93).
Volume 23.25 Å³/atom. Energy +55.8 meV/atom.

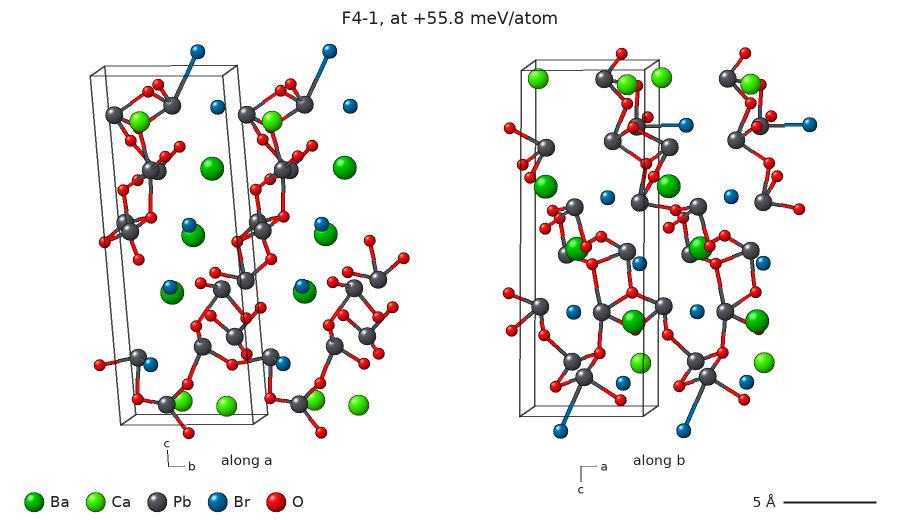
F4-1, at +55.8 meV/atom, seen along a (left) and along b (right), with its conventional cell outlined. The bonds of Ba and Ca are left out.

The special quasirandom structure of F4, relaxed:
P1; a 6.639, b 7.269, c 19.345, α 85.9, β 89.9, γ 83.4
Ba 0.597 0.488 0.457
Ba 0.897 0.933 0.782
Ba 0.389 0.833 0.600
Ca 0.149 0.738 0.299
Ca 0.422 0.180 0.277
Ca 0.882 0.601 0.663
Pb 0.782 0.093 0.120
Pb 0.288 0.289 0.806
Pb 0.591 0.259 0.634
Pb 0.216 0.915 0.940
Pb 0.932 0.293 0.311
Pb 0.491 0.415 0.967
Pb 0.725 0.995 0.452
Pb 0.981 0.508 0.946
Pb 0.211 0.473 0.121
Pb 0.244 0.082 0.439
Pb 0.696 0.518 0.143
Pb 0.402 0.722 0.778
Br 0.694 0.768 0.297
Br 0.078 0.220 0.637
Br 0.826 0.381 0.796
Br 0.265 0.938 0.167
Br 0.732 0.993 0.950
Br 0.088 0.580 0.450
O 0.235 0.291 0.917
O 0.637 0.528 0.589
O 0.160 0.033 0.329
O 0.280 0.000 0.820
O 0.717 0.265 0.216
O 0.153 0.732 0.702
O 0.940 0.342 0.091
O 0.519 0.321 0.084
O 0.567 0.147 0.537
O 0.510 0.198 0.389
O 0.101 0.713 0.874
O 0.471 0.833 0.461
O 0.230 0.593 0.012
O 0.641 0.814 0.700
O 0.176 0.436 0.269
Ba has 6 or 7 Br/O at 2.55–3.66 Å (uncounted ones from 3.68); Ca has 5 or 6 Br/O at 2.25–3.32 Å; Pb has 2 to 4 Br/O at 2.11–3.33 Å (uncounted ones from 2.72).
Volume 23.72 Å³/atom. Energy +128.0 meV/atom.

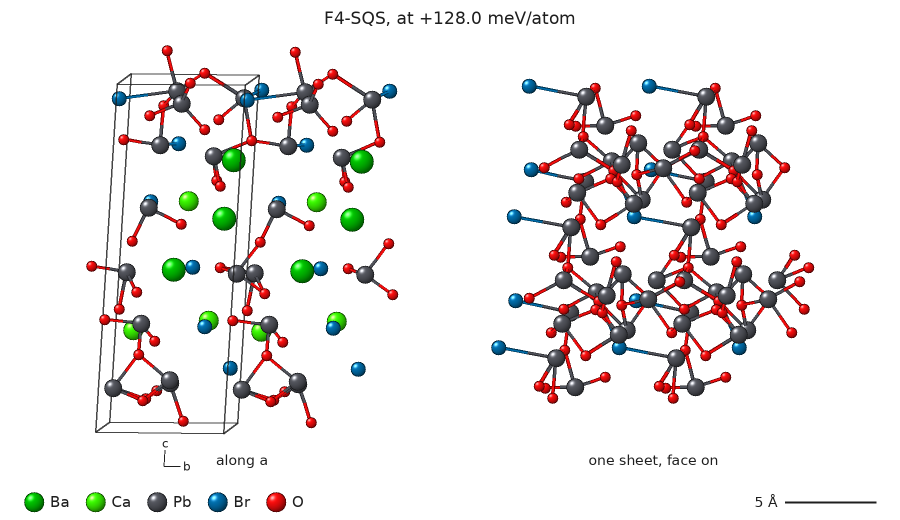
F4-SQS, at +128.0 meV/atom, seen along a (left) and as one sheet, face on (right), with its conventional cell outlined. The bonds of Ba and Ca are left out.

## Competing phases

274 phases of these elements were relaxed in the same potential. They are known or predicted structures, some with an element swapped. The lowest mixture of them with the composition BaCaPb4Br2O5, by shares of the atoms, with formation energies in eV per atom:
0.2308 of BaBr2 (Pnma), -2.5845
0.1538 of CaO (Fm-3m), -3.2673
0.6154 of PbO (Pbcm), -1.1019
The mixture's formation energy is -1.7772 and that of the lowest state of BaCaPb4Br2O5 is -1.7518 eV per atom, so the crystal lies 25.4 meV/atom above the mixture at 0 K, without zero-point energy. At 0 K in this potential, BaCaPb4Br2O5 is unstable against decomposition into BaBr2, CaO and PbO. A competing phase that the list lacks would raise that height.

Other phases, with the space group that each started in, its formation energy in eV per atom and its height in meV per atom above that mixture's plane, which isn't unique, as the mixture has fewer phases than elements:
Ba4Br6O (P63mc) -2.703, 0
Pb (Fm-3m) 0.000, 0
BaBr2 (P-62m) -2.582, +2
PbO (Pbcm) -1.099, +3
PbO (Pca21) -1.099, +3
Pb (P63/mmc) 0.005, +5
BaBr2 (Fm-3m) -2.577, +8
Pb (P63/mmc) 0.009, +9
Pb13Br6O10 (C2/c) -1.109, +11
BaBr2 (P4/n) -2.568, +16
Pb3Br2O2 (Pnma) -1.107, +21
BaPb3O4 (P-62c) -1.605, +30
CaPb2Br2O2 (C2/m) -1.708, +39
CaO (Cmcm) -3.207, +60
Ca5PbO6 (C2/m) -2.846, +60
Ba7Pb17O24 (Pm) -1.663, +61
Ca4PbO5 (I4/m) -2.763, +71
CaPbO2 (R-3) -2.108, +76
Ca6PbO8 (Fm-3m) -2.825, +83
Ba2Br2O (Ibam) -2.759, +85
Pb9Br10O4 (P4/n) -1.041, +100
Pb2Br2O (Ibam) -1.032, +107
Ba2CaBr6 (P21/c) -2.476, +116
BaPbO2 (P21/c) -2.046, +122
Ca2PbO4 (Pbam) -2.368, +128
Ba2PbBr6 (P21/c) -1.975, +135
Ba2CaBr6 (P321) -2.451, +141
Ba3CaPb2O6 (P-3m1) -2.385, +144
BaPbO2 (C2/c) -2.016, +152
BaCaBr4 (P2/c) -2.438, +158
BaPbBr4 (P4/mmm) -1.712, +162
Ba2CaBr6 (C2/c) -2.429, +163
Pb5O6 (P21/c) -1.023, +179
Pb4Br6O (P63mc) -0.967, +185
Ca3Br2O2 (C2/m) -2.789, +195
Ca2Br2O (Ibam) -2.672, +199
Pb3O4 (Pbam) -1.050, +209
Pb3O4 (P42/mbc) -1.050, +209
Ba3Br2O2 (C2/m) -2.746, +210
BaCa2Br6 (P-31m) -2.383, +216
Ca4Br6O (P63mc) -2.506, +220
BaPb3Br8 (R-3m) -1.291, +227
Ba3Br2O2 (P21/c) -2.726, +229
Ba2PbO4 (I4/mmm) -2.247, +231
BaPb12 (I4/mmm) -0.093, +235
BaPb2Br6 (P-31m) -1.400, +237
Pb3O4 (Pbam) -1.021, +238
Ba3Pb2O7 (Cmcm) -2.112, +240
CaPbO3 (R-3) -1.948, +241
Ba3Br2O2 (Pnma) -2.712, +244
PbBr2 (Pnma) -0.918, +244
Ba2PbO3 (P-1) -2.275, +249
PbBr2 (C2/c) -0.914, +249
Ba3Br2O2 (Pnma) -2.706, +250
PbBr2 (P63/m) -0.913, +250
Ba4Pb3O10 (I4/mmm) -2.049, +251
CaPbO3 (Pnma) -1.931, +258
BaPbO3 (I4/mcm) -1.917, +258
BaPbO3 (C2/m) -1.917, +258
BaPbO3 (Imma) -1.917, +258
BaPbO3 (Pnma) -1.917, +258
Ba3PbO4 (C2/m) -2.440, +261
BaPb5Br12 (C2/m) -1.139, +261
BaCaO2 (Pnma) -2.985, +266
CaPb2Br6 (C2/m) -1.376, +268
Ba3Pb2O6 (I4/mmm) -2.092, +273
CaBr2 (C2/m) -2.331, +275
CaBr2 (P-3m1) -2.330, +277
CaBr2 (Pnnm) -2.327, +280
Ca2PbBr6 (C2/m) -1.846, +280
PbBr2 (R-3m) -0.881, +282
CaPb3Br8 (R-3m) -1.241, +282
Ca5PbBr12 (C2/m) -2.082, +284
CaPbBr4 (P2/m) -1.601, +284
CaBr2 (P42/mnm) -2.322, +284
Ca3PbBr8 (P63mc) -1.958, +287
Ba4Pb4O11 (Pm) -1.885, +289
Ba4PbO6 (R-3c) -2.463, +290
CaPb5Br12 (C2/m) -1.113, +291
Ca3Pb5Br16 (Cm) -1.412, +292
CaPbO3 (Imma) -1.882, +307
Ba2PbO4 (Pbam) -2.169, +309
Ba4PbO5 (I4) -2.497, +310
Ba2Pb17 (R-3m) -0.137, +312
BaPb8 (I4/mmm) -0.156, +318
Pb2O3 (P21/c) -1.003, +320
Ca2Pb3O8 (C2/m) -1.688, +334
Ba2Pb3O8 (C2/m) -1.671, +341
Pb2O3 (P21/m) -0.981, +341
CaPb8 (I4/mmm) -0.111, +370
Ca2Pb3O8 (P63mc) -1.652, +371
CaPb7 (Fm-3m) -0.166, +375
BaO (Fm-3m) -2.844, +391
CaPb2O5 (P-1) -1.516, +403
BaO (Cmcm) -2.828, +407
BaPb5 (P6/mmm) -0.295, +416
Ba4Br3O2 (C2/m) -2.549, +418
BaO (P63/mmc) -2.816, +419
BaPb5 (Imma) -0.267, +444
Pb3O5 (Cmce) -0.904, +473
BaPb4 (Cmcm) -0.354, +499
CaBrO (C2/m) -2.250, +509
CaPb5 (Cmmm) -0.202, +520
BaBr3 (P21/m) -1.854, +520
BaO (P4/nmm) -2.707, +527
Ba3Pb11 (Immm) -0.363, +551
PbO2 (Pbcn) -0.898, +571
PbO2 (P42/mnm) -0.896, +573
BaPb3 (R-3m) -0.470, +596
BaPb3 (P63/mmc) -0.468, +598
BaPb3 (P4mm) -0.459, +607
BaPb3 (Pm-3m) -0.438, +628
Ba3BrO2 (P21/m) -2.511, +646
PbBr3 (C2/m) -0.636, +672
BaCaPb6 (P4/mmm) -0.398, +677
BaCa2Pb9 (P4/mmm) -0.384, +693
CaO2 (C2/c) -2.219, +693
CaO2 (C2/c) -2.215, +698
Ca2Br3O2 (C2/m) -1.913, +701
BaCa4Pb15 (P4/mmm) -0.373, +706
BaO2 (I4/mmm) -2.172, +719
CaPb3 (Pm-3m) -0.358, +724
CaPb3 (P4/mmm) -0.358, +724
BaBr4 (P-1) -1.509, +740
CaPb3 (R-3m) -0.335, +747
BaO2 (Pnma) -2.139, +751
CaBr2O (Cm) -1.748, +758
CaO2 (Cmcm) -2.152, +761
CaO2 (I4/mmm) -2.137, +776
BaCaO4 (P-1) -2.119, +783
BaO2 (P21/c) -2.090, +801
BaPb2 (P-3m1) -0.570, +852
BaPb2 (Pnma) -0.565, +856
CaBr4 (P-1) -1.355, +907
Ca3Pb7 (C2/m) -0.387, +912
BaPb2 (I41/amd) -0.502, +920
PbBr4 (P-1) -0.467, +928
Ba3Pb5 (Cmcm) -0.639, +960
CaBrO2 (C2/m) -1.605, +1016
CaPb2 (C2/m) -0.405, +1039
PbBr2O2 (C2/m) -0.503, +1076
Ba2Pb3 (P4/mbm) -0.623, +1083
CaPb2 (R-3m) -0.353, +1091
CaPb2 (P63mc) -0.343, +1100
CaPb2 (R-3m) -0.340, +1104
Ba4PbBr3 (I4/mmm) -1.660, +1126
Ca3Pb5 (Cmcm) -0.463, +1161
Ba3Pb4 (P42/mnm) -0.657, +1171
Ba3Pb4 (Cmmm) -0.657, +1171
Ca2Pb3 (P4/m) -0.482, +1250
Ca2Pb3 (P4/mbm) -0.474, +1258
Ba3O2 (I41md) -2.151, +1290
Ca3PbO (Pm-3m) -1.722, +1317
Ca3Pb4 (R-3) -0.492, +1364
BaPb (Cmcm) -0.735, +1397
Ba3PbO (Pnma) -1.595, +1405
Ba3PbO (Pm-3m) -1.593, +1406
BaO4 (P21/c) -1.177, +1438
Ca5Pb6 (C2/m) -0.508, +1461
BaCaPb2 (Cmcm) -0.646, +1503
BaBr2O6 (C2/c) -0.789, +1542
BaCa4Pb5 (Pmmm) -0.612, +1547
BaBr2O6 (Fdd2) -0.778, +1553
BaBr2O6 (Cc) -0.778, +1553
CaPb (P4/mmm) -0.594, +1571
CaPb (Cmcm) -0.590, +1575
CaPb (P4/mmm) -0.580, +1585
CaBr2O6 (Cc) -0.740, +1598
CaBr2O6 (Fdd2) -0.735, +1603
CaBr2O6 (C2/c) -0.721, +1617
Ba5Pb4 (Pnma) -0.699, +1670
Ba5Pb4 (C2/m) -0.698, +1671
Ca5Pb3Br (C2/m) -0.920, +1680
Ba2Ca3Pb4 (P21/c) -0.697, +1695
Ba2O (Ibam) -1.846, +1732
Br2 (Cmce) 0.000, +1744
BaO6 (C2/c) -0.745, +1753
Ca9Pb3O2 (P-3m1) -1.341, +1758
Ba2O (P4/nmm) -1.801, +1777
Ca5Pb4 (Pnma) -0.624, +1782
Ca6Pb5 (Immm) -0.574, +1788
Br2 (Fddd) 0.056, +1800
Ba9Pb3O2 (P-3m1) -1.212, +1844
Ba3Pb2 (P43212) -0.697, +1861
Br2O (P-1) 0.070, +1968
Ba5Pb3 (P4/ncc) -0.688, +1978
Br2 (Immm) 0.234, +1979
Ba5Pb3 (I4/mcm) -0.687, +1979
BaCa2Pb2 (P4/nmm) -0.600, +1985
Ca6Pb2O (Fm-3m) -1.132, +2000
Ba5Pb3 (P63/mcm) -0.634, +2032
BaO10 (P4/mcc) -0.359, +2033
BaO10 (P4/mmm) -0.345, +2046
Ba3Ca4Pb4 (Immm) -0.689, +2049
Ba6Pb2O (P21/c) -1.036, +2052
Ca5Pb3 (P63/mcm) -0.629, +2078
Ca5Pb3 (P63mc) -0.628, +2078
Ca5Pb3 (I4/mcm) -0.628, +2079
BaCaPb (Pnma) -0.720, +2146
Ba2Pb (Pnma) -0.677, +2166
O2 (C2/m) 0.000, +2204
O2 (P41212) 0.003, +2206
Ba2Pb (Fm-3m) -0.615, +2228
Ca2Pb (Pnma) -0.644, +2243
Ca2Pb (Fm-3m) -0.626, +2261
Br2 (Pm-3m) 0.758, +2502
Ca5Pb2 (Cccm) -0.497, +2596
Ca3Pb (Pm-3m) -0.416, +2832
Ca3Pb (P63/mmc) -0.403, +2845
Ba (Im-3m) 0.000, +4265
Ba (Cmcm) 0.000, +4265
Ba (Fm-3m) 0.014, +4279
Ba6Ca (R-3m) 0.010, +4285
Ba13Ca2 (P-1) 0.011, +4285
Ba5Ca (P4/mmm) 0.013, +4288
Ba8Ca (I4/mmm) 0.021, +4293
Ba13Ca3 (Amm2) 0.017, +4295
Ba5Ca2 (I4/mmm) 0.013, +4297
Ba7Ca (Fm-3m) 0.024, +4297
Ba3Ca (Fm-3m) 0.016, +4297
Ba3Ca (P63/mmc) 0.021, +4302
Ba7Ca3 (Amm2) 0.018, +4303
Ba8Ca3 (C2/m) 0.020, +4303
Ba3Ca (Pm-3m) 0.028, +4309
Ba7Ca2 (P-31m) 0.030, +4310
Ba3Ca (I4/mmm) 0.029, +4310
Ba3Ca2 (Cmcm) 0.021, +4312
Ba2Ca (I4/mmm) 0.026, +4313
Ba5Ca3 (P4/mmm) 0.024, +4314
BaCa (P4/nmm) 0.019, +4317
Ba4Ca3 (I4/mmm) 0.025, +4318
Ba6Ca7 (R-3m) 0.019, +4319
Ba7Ca5 (Cmmm) 0.027, +4320
BaCa (Cmmm) 0.025, +4323
BaCa (Pm-3m) 0.026, +4324
BaCa (P4/mmm) 0.026, +4324
Ba5Ca4 (I4/mmm) 0.031, +4325
Ba3Ca4 (I4/mmm) 0.023, +4326
Ba4Ca5 (I4/mmm) 0.029, +4330
Ca (Fm-3m) 0.000, +4331
Ba3Ca5 (P4mm) 0.025, +4331
BaCa3 (Fm-3m) 0.018, +4332
BaCa3 (I4/mmm) 0.018, +4332
BaCa2 (C2/m) 0.024, +4333
BaCa3 (P63/mmc) 0.019, +4333
Ca (P63/mmc) 0.002, +4333
BaCa19 (P4/mmm) 0.007, +4334
BaCa5 (P-62m) 0.014, +4334
BaCa2 (C2/c) 0.025, +4334
BaCa8 (I4/mmm) 0.011, +4334
BaCa2 (C2/m) 0.027, +4336
Ba2Ca5 (C2/m) 0.024, +4336
Ba3Ca7 (C2/m) 0.025, +4336
Ba3Ca13 (Amm2) 0.019, +4337
Ba5Ca7 (Pmm2) 0.034, +4338
BaCa2 (Cmcm) 0.030, +4339
Ba2Ca7 (P-31m) 0.029, +4345
BaCa4 (R-3m) 0.027, +4345
BaCa6 (R-3) 0.026, +4347
Ca (Im-3m) 0.017, +4348
BaCa7 (Fm-3m) 0.026, +4349
BaCa11 (P6/mmm) 0.032, +4357
Ba6Ca23 (Fm-3m) 0.046, +4363

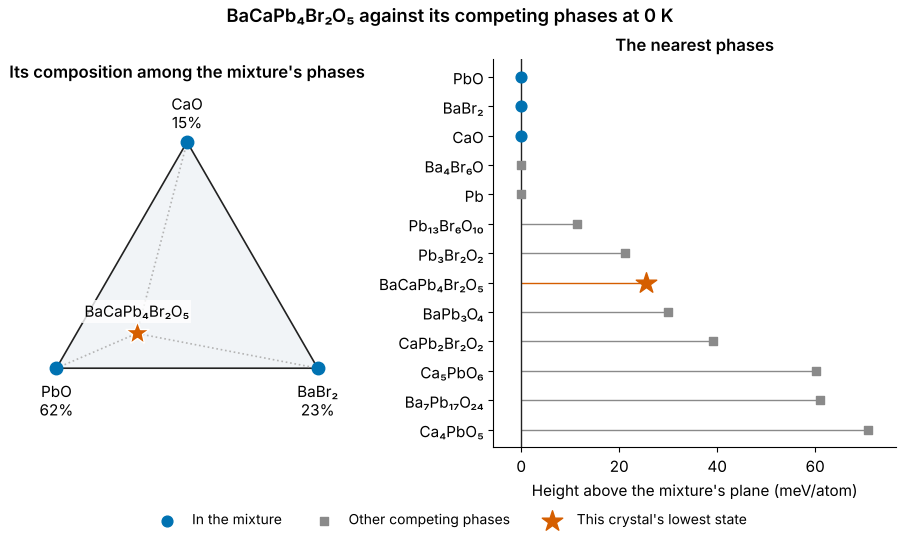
At 0 K the lowest state of BaCaPb4Br2O5 lies 25.4 meV/atom above the lowest mixture of the competing phases that were tried, which by shares of the atoms is 62% PbO, 23% BaBr2 and 15% CaO. On the right, the lowest form of each nearby phase is set against a plane through the mixture's energies. With fewer phases than elements that plane isn't unique, so the other phases' heights depend on its choice.

## The polymorphs against temperature

A polymorph is one ordered structure, or one framework with all its orderings, and states of nearly the same structure count as one. Its free energy is its static energy, with the free energy of its own orderings if it has any, plus harmonic vibrations, which for a framework are interpolated between those of up to three orderings. The symmetry copies of a framework's lowest ordering don't count as entropy in it, though some may remain where its symmetry wasn't found. Polymorphs don't mix: at each temperature the crystal takes the one of lowest free energy. The harmonic estimate flatters floppy frameworks, above all when hot, and knows nothing of melting. Orderings are worked out for only a few frameworks at most, so any other polymorph has no entropy of mixing, and its free energy is an upper bound.

The polymorphs in order of free energy at 300 K, with the space group (at a tolerance of its own, so it can differ from the other tables') and the volume in Å³/atom of the lowest state, and the energy in meV per atom above the products: static, and then the free energy at 100, 300, 600 and 900 K:
F1, Pnma, 22.59: +25.4; +25.1, +23.5, +22.0, +21.3 (orderings of one framework)
F2, P-1, 24.12: +39.2; +38.6, +36.1, +33.3, +31.4 (orderings of one framework)
F3, P-1, 22.54: +43.9; +42.3, +39.0, +34.4, +30.0 (orderings of one framework)
S12, Cmc21, 24.72: +46.5; +45.5, +42.1, +38.1, +34.9
S20, P1, 22.90: +48.5; +46.9, +42.8, +37.4, +32.9
S25, P-1, 24.35: +49.0; +47.1, +42.9, +37.3, +32.5
S28, P1, 23.75: +49.1; +47.6, +43.8, +38.8, +34.7
S19, Cm, 24.71: +48.5; +47.6, +44.5, +40.7, +37.8
S29, P1, 23.64: +49.4; +47.9, +44.7, +40.6, +37.4
S37, P1, 23.47: +50.3; +48.5, +44.8, +39.8, +35.7
S35, P1, 23.80: +50.1; +48.4, +44.8, +40.1, +36.2
S21, P1, 25.16: +48.5; +47.9, +45.2, +42.0, +39.8
S50, P-1, 23.42: +51.8; +49.7, +45.6, +40.1, +35.3
S57, P1, 24.75: +52.5; +50.9, +46.2, +40.0, +34.7
S80, P1, 25.11: +54.1; +52.4, +47.6, +41.3, +35.9
S108, P1, 25.52: +56.3; +54.2, +48.7, +41.4, +35.0 (soft modes, so its free energy is rough)
S145, P1, 23.06: +58.1; +56.0, +52.0, +46.6, +42.0 (vibrations borrowed from the most alike state)
S223, Cmc21, 23.39: +61.3; +58.5, +55.0, +49.9, +45.5
S229, Cm, 24.18: +61.5; +60.9, +58.9, +56.7, +55.4 (vibrations borrowed from the most alike state)

Would BaCaPb4Br2O5 split into other compounds? At each temperature in K, its lowest polymorph, that polymorph's free energy in meV per atom above the products', so that it splits where this is positive, and the reaction:
0 (static): S1, +25.4; BaCaPb4Br2O5 → BaBr2 + CaO + 4 PbO
100: F1, +25.1; BaCaPb4Br2O5 → BaBr2 + CaO + 4 PbO
200: F1, +24.3; BaCaPb4Br2O5 → BaBr2 + CaO + 4 PbO
300: F1, +23.5; BaCaPb4Br2O5 → BaBr2 + CaO + 4 PbO
450: F1, +22.5; BaCaPb4Br2O5 → BaBr2 + CaO + 4 PbO
600: F1, +22.0; BaCaPb4Br2O5 → BaBr2 + CaO + 4 PbO
750: F1, +21.5; BaCaPb4Br2O5 → BaBr2 + CaO + 4 PbO
900: F1, +21.3; 12 BaCaPb4Br2O5 → Pb13Br6O10 + 12 CaO + 3 Ba4Br6O + 35 PbO

In this potential, at 100, 200, 300, 450, 600 and 750 K BaCaPb4Br2O5 is unstable, and would split into BaBr2, CaO and PbO; at 900 K it is unstable, and would split into Ba4Br6O, CaO, Pb13Br6O10 and PbO. The products are the lowest mixture of the competing phases at each temperature, as ordered harmonic solids or ideal gases at 1 bar. There are no liquids, so a temperature at which a gas appears is rough. They form no solid solutions, which flatters a hot crystal. Nothing here says how fast it would split. PbO had over 1% of imaginary modes in a small supercell, which were counted as real, so the products' free energy is rough.

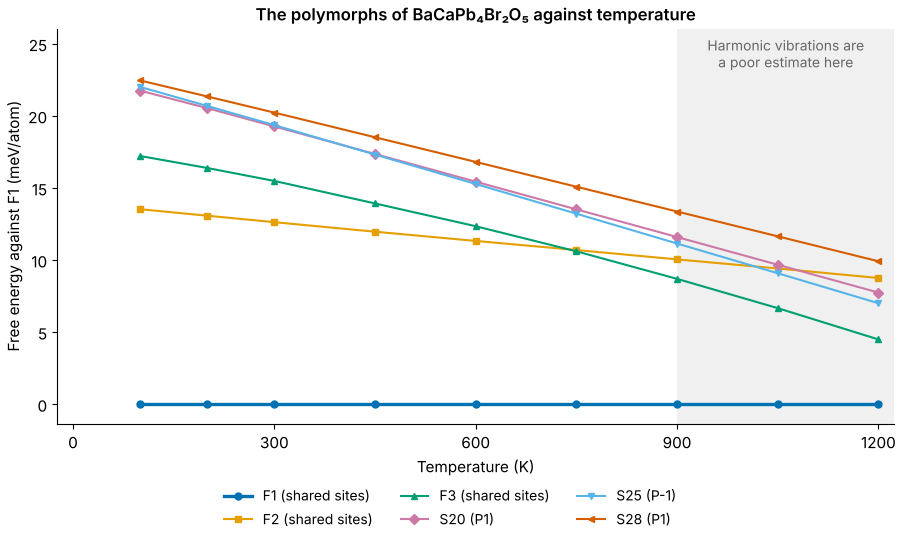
The free energies of the 6 polymorphs that come nearest to the lowest at some temperature up to 900 K, each with harmonic vibrations and any orderings of its own. The lowest is F1 from 100 to 900 K. The next is F2 at 300 K, 12.6 meV/atom higher, and F3 at 900 K, 8.7 meV/atom higher.

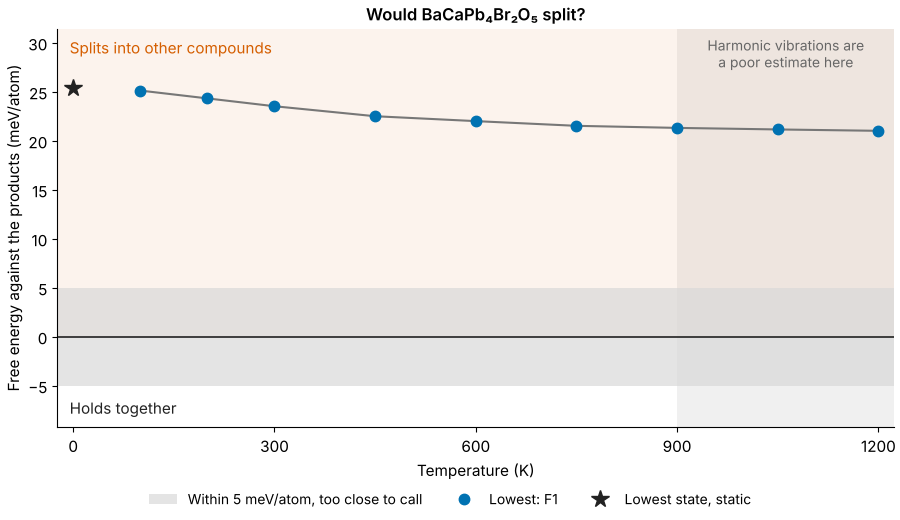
The free energy of the lowest polymorph against the lowest products at each temperature, in the learned potential with harmonic vibrations on both sides. It lies at +23.5 meV/atom at 300 K and +21.3 at 900 K. The products are BaBr2, CaO and PbO at 300 K, and Ba4Br6O, CaO, Pb13Br6O10 and PbO at 900 K. They form no solid solutions, and nothing is allowed to melt.
